# The defects' optical transitions: MgAlAt5, polymorph S5

The nominal charges in MgAlAt5 are Mg +2, Al +3 and At -1.

Light moves an electron faster than the atoms can follow. So a defect absorbs at its level's distance from a band plus the energy by which its new charge then relaxes, and emits at that distance less the relaxation of its old one. Each of those relaxation energies needs one charge calculated with the atoms where the other charge had left them.

The supercell of 56 atoms, the settings of VASP's r²SCAN+rVV10, the formation energy and the crystal's chemical potentials are those of the native point defects. There the perfect cell's energy was −2503.1048 eV, and HSE06's band edges gave E_v = 2.164 eV and a gap of 2.17 eV.

In such a cell the atoms screen the old charge q′, and only the electrons screen the new one, q. A unit charge's images cost 0.3036 eV with the electronic permittivity (as DFT gave it for the dielectric response, with principal values of 4.47, 4.68 and 4.81) and 0.1880 eV with the static one, so the relaxed atoms hold a charge p = −q′(1 − 0.1880/0.3036). After Gake, Kumagai, Freysoldt and Oba, the correction is then the old charge's own, less 0.3036(q′ + p)², plus 0.3036(q + p)², less (q + p)C + (q − q′)C′. C is the constant by which the sudden change of potential at the far atoms differs from a point charge's, and C′ is the old charge's such constant, from its table. That point charge is put on the atom with the largest share of the orbital, if that is over a quarter, and otherwise on the defect. A transition's error bar has those two constants' scatter and the two states' change with k. Levels in the gap were taken with common defects first. The list needn't be complete, and some of its defects may be rare.

## The Al vacancy (−1/−2)

Among the native defects, the two relaxed states gave these values.

| State | E_defect − E_perfect (eV) | Far atoms' constant (V) | E_corr (eV) | E_f against the pure elements, at E_F = 0 (eV) |
|---|---|---|---|---|
| Al vacancy at −1 | 11.719 | 0.100 | 0.288 | 3.18 |
| Al vacancy at −2 | 14.053 | −0.030 | 0.691 | 3.75 |

At charge −1, with the atoms of charge −2, VASP ended with these iterations and levels, in eV.

```
       N       E                     dE             d eps       ncg     rms          rms(c)
...
DAV:  31    -0.249109534174E+04    0.36794E-02   -0.59703E-03   344   0.130E-01    0.165E+00
DAV:  32    -0.249109401086E+04    0.13309E-02   -0.17360E-03   344   0.624E-02    0.134E+00
DAV:  33    -0.249109431217E+04   -0.30131E-03   -0.12732E-03   344   0.576E-02    0.118E+00
DAV:  34    -0.249109192897E+04    0.23832E-02   -0.25605E-02   360   0.154E-01    0.412E-01
DAV:  35    -0.249109292192E+04   -0.99295E-03   -0.56091E-03   352   0.126E-01    0.233E-01
DAV:  36    -0.249109302571E+04   -0.10379E-03   -0.27885E-04   232   0.347E-02
   1 F= -.24910930E+04 E0= -.24910905E+04  d E =-.509650E-02

  free  energy   TOTEN  =     -2491.09302571 eV
  energy  without entropy=    -2491.08792921  energy(sigma->0) =    -2491.09047746

 k-point     1 :       0.2300   -0.2300    0.4580
  band No.  band energies     occupation
    154       1.8060      2.00000
    155       1.8459      2.00000
    156       1.8996      2.00000
    157       1.9306      2.00000
    158       2.0095      2.00000
    159       2.0787      1.91549
    160       2.1275      0.08451
    161       4.8606      0.00000
    162       4.9734      0.00000
    163       5.0694      0.00000
    164       5.1374      0.00000
    165       5.2820      0.00000
```

This single point took 6 min of wall time on 16 CPU cores. Its potentials at the atoms were these, and are compared with those of the old charge's relaxed cell. Its atoms are Mg 1 to 8, Al 9 to 15 and At 16 to 55.

```
       1 -43.2475       2 -43.2763       3 -43.2784       4 -43.2573       5 -43.2538
       6 -43.2517       7 -43.2363       8 -43.2605       9 -81.5370      10 -81.2664
      11 -81.6739      12 -81.3172      13 -81.6944      14 -81.3079      15 -81.7603
      16 -94.3820      17 -94.3265      18 -94.7493      19 -94.7795      20 -94.3752
      21 -94.7419      22 -94.3257      23 -95.1318      24 -94.5949      25 -94.7679
      26 -94.2650      27 -95.0931      28 -94.7624      29 -94.7822      30 -94.4980
      31 -94.7425      32 -94.4275      33 -94.1928      34 -94.5062      35 -94.7773
      36 -94.3667      37 -94.1888      38 -94.7764      39 -94.7674      40 -94.5525
      41 -94.7704      42 -94.4205      43 -94.1437      44 -95.2699      45 -94.7351
      46 -94.3138      47 -94.1726      48 -94.7788      49 -94.7532      50 -95.4137
      51 -94.7667      52 -95.1966      53 -94.2148      54 -95.4000      55 -94.7330
```

Here p = 0.762, and C = 0.049 V with a scatter of 0.140 V, so the correction is 0.691 − 0.3036 × (−1.238)² + 0.3036 × (−0.238)² − (−0.238)(0.049) − (+1)(−0.030) = +0.285 eV. Charge −1 then relaxes by (−2491.0905 + (0.285)) − (−2491.3858 + (0.288)) = 0.29 eV. At these atoms the hole is spread widely enough to count as a band's, so the defect's own relaxation energy may be larger than this.

At charge −2, with the atoms of charge −1, VASP ended with these iterations and levels, in eV.

```
       N       E                     dE             d eps       ncg     rms          rms(c)
...
DAV:  17    -0.248728231206E+04   -0.20036E-02   -0.26089E-02   736   0.249E-01    0.135E+00
DAV:  18    -0.248728151111E+04    0.80095E-03   -0.88740E-04   696   0.692E-02    0.118E+00
DAV:  19    -0.248728121927E+04    0.29184E-03   -0.14826E-03   728   0.130E-01    0.890E-01
DAV:  20    -0.248728043950E+04    0.77978E-03   -0.26048E-03   752   0.115E-01    0.351E-01
DAV:  21    -0.248728048084E+04   -0.41346E-04   -0.13104E-03   712   0.592E-02    0.228E-01
DAV:  22    -0.248728043788E+04    0.42960E-04   -0.66477E-05   392   0.239E-02
   1 F= -.24872804E+04 E0= -.24872804E+04  d E =-.149584E-07  mag=     1.0000

  free  energy   TOTEN  =     -2487.28043788 eV
  energy  without entropy=    -2487.28043787  energy(sigma->0) =    -2487.28043787

 spin component 1
 k-point     1 :       0.2300   -0.2300    0.4580
  band No.  band energies     occupation
    155       2.2926      1.00000
    156       2.4181      1.00000
    157       2.5352      1.00000
    158       3.1118      1.00000
    159       3.2298      1.00000
    160       4.4822      1.00000
    161       4.6294      0.00000
    162       4.7919      0.00000
    163       4.8078      0.00000
    164       4.9359      0.00000
    165       5.0922      0.00000
    166       5.0987      0.00000
 spin component 2
 k-point     1 :       0.2300   -0.2300    0.4580
  band No.  band energies     occupation
    154       2.2389      1.00000
    155       2.3134      1.00000
    156       2.4823      1.00000
    157       2.5972      1.00000
    158       3.2520      1.00000
    159       3.3667      1.00000
    160       4.6343      0.00000
    161       4.8020      0.00000
    162       4.8167      0.00000
    163       4.9373      0.00000
    164       5.0851      0.00000
    165       5.0972      0.00000
```

This single point took 3 min of wall time on 16 CPU cores. Its potentials at the atoms were these, and are compared with those of the old charge's relaxed cell. Its atoms are Mg 1 to 8, Al 9 to 15 and At 16 to 55.

```
       1 -43.5134       2 -43.5478       3 -43.5469       4 -43.5440       5 -43.5464
       6 -43.5181       7 -43.5169       8 -43.5082       9 -81.7494      10 -81.6870
      11 -81.0086      12 -81.6662      13 -81.2927      14 -81.7558      15 -81.0401
      16 -94.1363      17 -94.6816      18 -94.9605      19 -95.0052      20 -93.0863
      21 -95.0945      22 -92.7653      23 -95.5384      24 -94.0077      25 -95.0995
      26 -94.0953      27 -95.4939      28 -95.0169      29 -95.0209      30 -93.8399
      31 -95.0743      32 -93.7131      33 -94.6271      34 -93.8752      35 -95.1023
      36 -94.0954      37 -94.6234      38 -95.0273      39 -95.0180      40 -94.1573
      41 -95.1010      42 -93.9680      43 -95.5153      44 -93.9722      45 -95.0822
      46 -94.1586      47 -95.5307      48 -94.9671      49 -94.9918      50 -94.9044
      51 -95.0794      52 -93.7395      53 -94.6523      54 -94.9110      55 -95.0837
```

Here p = 0.381, and C = −0.023 V with a scatter of 0.042 V, so the correction is 0.288 − 0.3036 × (−0.619)² + 0.3036 × (−1.619)² − (−1.619)(−0.023) − (−1)(0.100) = +1.030 eV. Charge −2 then relaxes by (−2487.2804 + (1.030)) − (−2489.0514 + (0.691)) = 2.11 eV.

The level is the difference of the two formation energies, 3.75 − (3.18) = 0.57 eV above the valence band. No band shape: the two structures differ by up to 2.9 Å, by a rebuilding or a change of site, so absorption and emission needn't belong to one cycle. A carrier spread out at the other charge's atoms, so the marked energies may be only bounds, with no band shape.

| The carrier comes from or goes to the | Zero-phonon line (eV) | Absorption (eV) | Emission (eV) | Width at 300 K (eV) |
|---|---|---|---|---|
| conduction band | 2.17 − 0.57 = 1.60 | 1.60 + 0.29 = 1.89 ± 0.36 or more | 1.60 − 2.11 = −0.51 ± 0.11 (so no light) |  |
| valence band | 0.57 | 0.57 + 2.11 = 2.68 ± 0.11 | 0.57 − 0.29 = 0.28 ± 0.36 or less |  |

## The Al vacancy (−2/−3)

Among the native defects, the two relaxed states gave these values.

| State | E_defect − E_perfect (eV) | Far atoms' constant (V) | E_corr (eV) | E_f against the pure elements, at E_F = 0 (eV) |
|---|---|---|---|---|
| Al vacancy at −2 | 14.053 | −0.030 | 0.691 | 3.75 |
| Al vacancy at −3 | 16.774 | −0.097 | 1.402 | 5.02 |

At charge −2, with the atoms of charge −3, VASP ended with these iterations and levels, in eV.

```
       N       E                     dE             d eps       ncg     rms          rms(c)
...
DAV:  26    -0.248887074427E+04   -0.64788E-03   -0.22497E-03   464   0.369E-02    0.481E-01
DAV:  27    -0.248886972511E+04    0.10192E-02   -0.81547E-04   416   0.295E-02    0.446E-01
DAV:  28    -0.248887028090E+04   -0.55579E-03   -0.20250E-04   360   0.172E-02    0.450E-01
DAV:  29    -0.248886999856E+04    0.28233E-03   -0.67965E-05   352   0.677E-03    0.439E-01
DAV:  30    -0.248887017245E+04   -0.17389E-03   -0.13854E-05   344   0.490E-03    0.442E-01
DAV:  31    -0.248887010752E+04    0.64928E-04   -0.14977E-06   344   0.260E-03
   1 F= -.24888701E+04 E0= -.24888701E+04  d E =-.110646E-03  mag=     1.0000

  free  energy   TOTEN  =     -2488.87010752 eV
  energy  without entropy=    -2488.86999688  energy(sigma->0) =    -2488.87005220

 spin component 1
 k-point     1 :       0.2300   -0.2300    0.4580
  band No.  band energies     occupation
    155       1.9191      1.00000
    156       1.9755      1.00000
    157       2.0061      1.00000
    158       2.0702      1.00000
    159       2.1091      1.00000
    160       2.1941      1.00000
    161       4.8956      0.00000
    162       4.9638      0.00000
    163       5.0829      0.00000
    164       5.1291      0.00000
    165       5.1957      0.00000
    166       5.2227      0.00000
 spin component 2
 k-point     1 :       0.2300   -0.2300    0.4580
  band No.  band energies     occupation
    154       1.9578      1.00000
    155       2.0221      1.00000
    156       2.0635      1.00000
    157       2.1085      1.00000
    158       2.1564      1.00000
    159       2.2493      0.99882
    160       2.3353      0.00118
    161       4.8991      0.00000
    162       4.9687      0.00000
    163       5.0870      0.00000
    164       5.1310      0.00000
    165       5.1975      0.00000
```

This single point took 5 min of wall time on 16 CPU cores. Its potentials at the atoms were these, and are compared with those of the old charge's relaxed cell. Its atoms are Mg 1 to 8, Al 9 to 15 and At 16 to 55.

```
       1 -43.4398       2 -43.4299       3 -43.4279       4 -43.4432       5 -43.4141
       6 -43.4445       7 -43.3863       8 -43.4361       9 -81.5138      10 -81.2523
      11 -81.4280      12 -81.1800      13 -81.6580      14 -81.2352      15 -81.6911
      16 -94.2741      17 -94.3062      18 -94.9497      19 -94.9481      20 -93.7915
      21 -94.9160      22 -94.0011      23 -95.1071      24 -94.5907      25 -94.9099
      26 -94.1568      27 -95.0916      28 -94.9339      29 -94.9347      30 -94.3682
      31 -94.8897      32 -94.1700      33 -94.1106      34 -94.4537      35 -94.9010
      36 -94.1708      37 -94.0826      38 -94.9396      39 -94.9397      40 -94.4842
      41 -94.8880      42 -94.2536      43 -94.1255      44 -94.4364      45 -94.8889
      46 -94.1186      47 -94.1002      48 -94.9850      49 -94.9660      50 -95.3838
      51 -94.9070      52 -95.0973      53 -94.2186      54 -95.3427      55 -94.8706
```

Here p = 1.143, and C = 0.038 V with a scatter of 0.120 V, so the correction is 1.402 − 0.3036 × (−1.857)² + 0.3036 × (−0.857)² − (−0.857)(0.038) − (+1)(−0.097) = +0.707 eV. Charge −2 then relaxes by (−2488.8700 + (0.707)) − (−2489.0514 + (0.691)) = 0.20 eV.

At charge −3, with the atoms of charge −2, VASP ended with these iterations and levels, in eV.

```
       N       E                     dE             d eps       ncg     rms          rms(c)
...
DAV:   6    -0.248578638317E+04   -0.50386E-03   -0.68029E-03   376   0.146E-01    0.998E-01
DAV:   7    -0.248578626038E+04    0.12279E-03   -0.14206E-03   336   0.650E-02    0.714E-01
DAV:   8    -0.248578608420E+04    0.17618E-03   -0.57876E-03   368   0.181E-01    0.780E-01
DAV:   9    -0.248578596761E+04    0.11659E-03   -0.28460E-03   368   0.926E-02    0.674E-01
DAV:  10    -0.248578564038E+04    0.32723E-03   -0.47572E-04   304   0.418E-02    0.417E-01
DAV:  11    -0.248578556922E+04    0.71156E-04   -0.22324E-04   184   0.252E-02
   1 F= -.24857856E+04 E0= -.24857856E+04  d E =-.346114E-12

  free  energy   TOTEN  =     -2485.78556922 eV
  energy  without entropy=    -2485.78556922  energy(sigma->0) =    -2485.78556922

 k-point     1 :       0.2300   -0.2300    0.4580
  band No.  band energies     occupation
    155       2.1554      2.00000
    156       2.2324      2.00000
    157       2.4055      2.00000
    158       2.9646      2.00000
    159       3.1058      2.00000
    160       3.6796      2.00000
    161       4.8830      0.00000
    162       4.9118      0.00000
    163       4.9504      0.00000
    164       5.0203      0.00000
    165       5.0943      0.00000
    166       5.2567      0.00000
```

This single point took 3 min of wall time on 16 CPU cores. Its potentials at the atoms were these, and are compared with those of the old charge's relaxed cell. Its atoms are Mg 1 to 8, Al 9 to 15 and At 16 to 55.

```
       1 -43.6219       2 -43.6797       3 -43.6391       4 -43.6481       5 -43.6583
       6 -43.6260       7 -43.6137       8 -43.6182       9 -81.6400      10 -81.3014
      11 -81.1022      12 -81.0410      13 -81.4403      14 -81.3404      15 -81.5349
      16 -94.2236      17 -94.4851      18 -95.0245      19 -95.0903      20 -92.0655
      21 -95.1601      22 -93.7372      23 -95.2668      24 -94.3457      25 -95.1984
      26 -93.9353      27 -95.2396      28 -95.1336      29 -95.1040      30 -94.0721
      31 -95.1576      32 -93.9405      33 -94.2622      34 -94.2404      35 -95.1988
      36 -93.7242      37 -94.1840      38 -95.1460      39 -95.1364      40 -94.3474
      41 -95.2062      42 -94.1411      43 -94.2558      44 -93.7556      45 -95.1530
      46 -93.9910      47 -94.2407      48 -95.0288      49 -95.0389      50 -95.1888
      51 -95.1937      52 -95.0331      53 -94.3624      54 -95.0401      55 -95.1557
```

Here p = 0.762, and C = 0.005 V with a scatter of 0.054 V, so the correction is 0.691 − 0.3036 × (−1.238)² + 0.3036 × (−2.238)² − (−2.238)(0.005) − (−1)(−0.030) = +1.727 eV. Charge −3 then relaxes by (−2485.7856 + (1.727)) − (−2486.3304 + (1.402)) = 0.87 eV.

The level is the difference of the two formation energies, 5.02 − (3.75) = 1.27 eV above the valence band. Between the two relaxed structures the atoms move by ΔQ = √(Σ m Δr²) = 12.41 amu^½ Å, and the furthest by 0.56 Å. ΔQ counts only the supercell's atoms, so the frequency takes the relaxation energies E′ before any correction, 0.181 eV at charge −2 and 0.545 eV at −3. Taking that one coordinate as harmonic, ħω = ħ√(2E′)/ΔQ is then 3.1 and 5.4 meV. The Huang–Rhys factors, the corrected energies over those, are 62.7 and 159.9. An emission band's width is √(8 ln 2) S_g ħω_g √(coth(ħω_e/2kT)/S_e), where g is the state that it ends in and e the one that it starts from.

| The carrier comes from or goes to the | Zero-phonon line (eV) | Absorption (eV) | Emission (eV) | Width at 300 K (eV) |
|---|---|---|---|---|
| conduction band | 2.17 − 1.27 = 0.90 | 0.90 + 0.20 = 1.10 ± 0.44 | 0.90 − 0.87 = 0.03 ± 0.37 | 1.05 |
| valence band | 1.27 | 1.27 + 0.87 = 2.14 ± 0.37 | 1.27 − 0.20 = 1.07 ± 0.44 | 0.11 |

## The Al-on-Mg antisite (+1/0)

Among the native defects, the two relaxed states gave these values.

| State | E_defect − E_perfect (eV) | Far atoms' constant (V) | E_corr (eV) | E_f against the pure elements, at E_F = 0 (eV) |
|---|---|---|---|---|
| Al-on-Mg antisite at +1 | −3.745 | −0.038 | 0.226 | 1.28 |
| Al-on-Mg antisite at 0 | −0.209 | 0.000 | 0.000 | 2.43 |

At charge +1, with the atoms of charge 0, VASP ended with these iterations and levels, in eV.

```
       N       E                     dE             d eps       ncg     rms          rms(c)
...
DAV:   4    -0.250650438109E+04    0.18744E-01   -0.95415E-02   392   0.681E-01    0.119E+00
DAV:   5    -0.250650872300E+04   -0.43419E-02   -0.49402E-02   368   0.376E-01    0.877E-01
DAV:   6    -0.250650868340E+04    0.39608E-04   -0.18106E-03   368   0.907E-02    0.853E-01
DAV:   7    -0.250650853277E+04    0.15063E-03   -0.86452E-04   328   0.530E-02    0.592E-01
DAV:   8    -0.250650823866E+04    0.29411E-03   -0.34091E-03   376   0.111E-01    0.430E-01
DAV:   9    -0.250650814914E+04    0.89516E-04   -0.95270E-04   344   0.579E-02
   1 F= -.25065081E+04 E0= -.25065081E+04  d E =-.180321E-14

  free  energy   TOTEN  =     -2506.50814914 eV
  energy  without entropy=    -2506.50814914  energy(sigma->0) =    -2506.50814914

 k-point     1 :       0.2300   -0.2300    0.4580
  band No.  band energies     occupation
    155       2.2834      2.00000
    156       2.2855      2.00000
    157       2.3169      2.00000
    158       2.3187      2.00000
    159       2.4836      2.00000
    160       2.7496      2.00000
    161       3.0699      0.00000
    162       5.0429      0.00000
    163       5.1147      0.00000
    164       5.1331      0.00000
    165       5.1723      0.00000
    166       5.2717      0.00000
```

This single point took 2 min of wall time on 16 CPU cores. Its potentials at the atoms were these, and are compared with those of the old charge's relaxed cell. Its atoms are Mg 1 to 7, Al 8 to 16 and At 17 to 56.

```
       1 -43.2837       2 -43.2578       3 -43.2537       4 -43.1242       5 -43.2810
       6 -43.2543       7 -43.2574       8 -82.8363       9 -81.2797      10 -81.3025
      11 -81.3057      12 -81.2997      13 -81.3021      14 -81.2797      15 -81.2996
      16 -81.3049      17 -93.7368      18 -94.1181      19 -95.2208      20 -94.6877
      21 -94.1658      22 -95.2508      23 -93.7476      24 -94.9968      25 -94.1970
      26 -94.6770      27 -93.7487      28 -95.0278      29 -94.6780      30 -94.7391
      31 -95.0461      32 -94.7362      33 -93.7526      34 -94.1669      35 -95.0418
      36 -95.2138      37 -93.7461      38 -94.1650      39 -94.6785      40 -95.2493
      41 -94.1186      42 -94.6874      43 -93.7363      44 -95.0403      45 -94.1690
      46 -95.2247      47 -93.7531      48 -95.0464      49 -95.2171      50 -94.7372
      51 -95.0277      52 -94.7364      53 -93.7489      54 -94.1990      55 -94.9974
      56 -94.6777
```

Here p = 0.000, and C = −0.001 V with a scatter of 0.044 V, so the correction is 0.000 − 0.3036 × (0.000)² + 0.3036 × (1.000)² − (1.000)(−0.001) − (+1)(0.000) = +0.305 eV. Charge +1 then relaxes by (−2506.5082 + (0.305)) − (−2506.8498 + (0.226)) = 0.42 eV.

At charge 0, with the atoms of charge +1, VASP ended with these iterations and levels, in eV.

```
       N       E                     dE             d eps       ncg     rms          rms(c)
DAV:   1    -0.250296006825E+04   -0.25030E+04   -0.15266E-04   432   0.311E-02    0.253E-02
DAV:   2    -0.250296007118E+04   -0.29263E-05   -0.33049E-05   408   0.147E-02    0.318E-02
DAV:   3    -0.250296007209E+04   -0.91138E-06   -0.10073E-05   400   0.824E-03
   1 F= -.25029601E+04 E0= -.25029601E+04  d E =-.749226E-18  mag=     1.0000

  free  energy   TOTEN  =     -2502.96007209 eV
  energy  without entropy=    -2502.96007209  energy(sigma->0) =    -2502.96007209

 spin component 1
 k-point     1 :       0.2300   -0.2300    0.4580
  band No.  band energies     occupation
    156       2.0460      1.00000
    157       2.0729      1.00000
    158       2.0767      1.00000
    159       2.2446      1.00000
    160       2.4973      1.00000
    161       4.0496      1.00000
    162       4.8883      0.00000
    163       4.9908      0.00000
    164       5.0349      0.00000
    165       5.0589      0.00000
    166       5.1979      0.00000
    167       5.2092      0.00000
 spin component 2
 k-point     1 :       0.2300   -0.2300    0.4580
  band No.  band energies     occupation
    155       2.0370      1.00000
    156       2.0465      1.00000
    157       2.0733      1.00000
    158       2.0771      1.00000
    159       2.2453      1.00000
    160       2.4976      1.00000
    161       4.7317      0.00000
    162       4.8906      0.00000
    163       4.9952      0.00000
    164       5.0369      0.00000
    165       5.0760      0.00000
    166       5.1997      0.00000
```

This single point took 4 min of wall time on 16 CPU cores. Its potentials at the atoms were these, and are compared with those of the old charge's relaxed cell. Its atoms are Mg 1 to 7, Al 8 to 16 and At 17 to 56.

```
       1 -43.1128       2 -43.0798       3 -43.0798       4 -43.1501       5 -43.1157
       6 -43.0792       7 -43.0794       8 -80.5049       9 -81.4897      10 -81.4618
      11 -81.4668      12 -81.4784      13 -81.4611      14 -81.4898      15 -81.4737
      16 -81.4704      17 -93.9991      18 -94.3150      19 -94.4879      20 -94.6764
      21 -94.2841      22 -94.4791      23 -93.9840      24 -95.2020      25 -94.2926
      26 -94.6193      27 -93.9908      28 -95.1756      29 -94.6725      30 -94.6388
      31 -95.1769      32 -94.6384      33 -93.9857      34 -94.2995      35 -95.1712
      36 -94.4794      37 -93.9860      38 -94.2811      39 -94.6216      40 -94.4806
      41 -94.3180      42 -94.6737      43 -93.9963      44 -95.1668      45 -94.3035
      46 -94.4834      47 -93.9838      48 -95.1733      49 -94.4844      50 -94.6432
      51 -95.1799      52 -94.6398      53 -93.9908      54 -94.2884      55 -95.2068
      56 -94.6684
```

Here p = −0.381, and C = 0.007 V with a scatter of 0.043 V, so the correction is 0.226 − 0.3036 × (0.619)² + 0.3036 × (−0.381)² − (−0.381)(0.007) − (−1)(−0.038) = +0.118 eV. Charge 0 then relaxes by (−2502.9601 + (0.118)) − (−2503.3142 + (0.000)) = 0.47 eV.

The level is the difference of the two formation energies, 2.43 − (1.28) = 1.15 eV above the valence band. Between the two relaxed structures the atoms move by ΔQ = √(Σ m Δr²) = 6.04 amu^½ Å, and the furthest by 0.16 Å. ΔQ counts only the supercell's atoms, so the frequency takes the relaxation energies E′ before any correction, 0.342 eV at charge +1 and 0.354 eV at 0. Taking that one coordinate as harmonic, ħω = ħ√(2E′)/ΔQ is then 8.9 and 9.0 meV. The Huang–Rhys factors, the corrected energies over those, are 47.5 and 52.4. An emission band's width is √(8 ln 2) S_g ħω_g √(coth(ħω_e/2kT)/S_e), where g is the state that it ends in and e the one that it starts from.

| The carrier comes from or goes to the | Zero-phonon line (eV) | Absorption (eV) | Emission (eV) | Width at 300 K (eV) |
|---|---|---|---|---|
| conduction band | 2.17 − 1.15 = 1.02 | 1.02 + 0.42 = 1.45 ± 0.05 | 1.02 − 0.47 = 0.55 ± 0.08 | 0.39 |
| valence band | 1.15 | 1.15 + 0.47 = 1.62 ± 0.08 | 1.15 − 0.42 = 0.73 ± 0.05 | 0.33 |

## The Al-on-Mg antisite (0/−1)

Among the native defects, the two relaxed states gave these values.

| State | E_defect − E_perfect (eV) | Far atoms' constant (V) | E_corr (eV) | E_f against the pure elements, at E_F = 0 (eV) |
|---|---|---|---|---|
| Al-on-Mg antisite at 0 | −0.209 | 0.000 | 0.000 | 2.43 |
| Al-on-Mg antisite at −1 | 3.669 | −0.005 | 0.183 | 4.33 |

At charge 0, with the atoms of charge −1, VASP ended with these iterations and levels, in eV.

```
       N       E                     dE             d eps       ncg     rms          rms(c)
...
DAV:  16    -0.250295680514E+04    0.44386E-02   -0.11047E-02   800   0.346E-01    0.517E-01
DAV:  17    -0.250295726106E+04   -0.45592E-03   -0.14208E-02   768   0.188E-01    0.647E-01
DAV:  18    -0.250295671075E+04    0.55032E-03   -0.18982E-03   736   0.868E-02    0.652E-01
DAV:  19    -0.250295644977E+04    0.26098E-03   -0.58766E-04   672   0.872E-02    0.547E-01
DAV:  20    -0.250295624253E+04    0.20724E-03   -0.10545E-03   704   0.665E-02    0.336E-01
DAV:  21    -0.250295623003E+04    0.12501E-04   -0.34766E-04   520   0.343E-02
   1 F= -.25029562E+04 E0= -.25029562E+04  d E =-.725733E-16  mag=     1.0000

  free  energy   TOTEN  =     -2502.95623003 eV
  energy  without entropy=    -2502.95623003  energy(sigma->0) =    -2502.95623003

 spin component 1
 k-point     1 :       0.2300   -0.2300    0.4580
  band No.  band energies     occupation
    156       2.0733      1.00000
    157       2.0993      1.00000
    158       2.1041      1.00000
    159       2.2689      1.00000
    160       2.5297      1.00000
    161       2.6853      1.00000
    162       4.8878      0.00000
    163       5.0020      0.00000
    164       5.0373      0.00000
    165       5.0598      0.00000
    166       5.1984      0.00000
    167       5.2067      0.00000
 spin component 2
 k-point     1 :       0.2300   -0.2300    0.4580
  band No.  band energies     occupation
    155       2.0656      1.00000
    156       2.0738      1.00000
    157       2.0999      1.00000
    158       2.1050      1.00000
    159       2.2695      1.00000
    160       2.5300      1.00000
    161       3.3735      0.00000
    162       4.8897      0.00000
    163       5.0041      0.00000
    164       5.0411      0.00000
    165       5.0617      0.00000
    166       5.2045      0.00000
```

This single point took 4 min of wall time on 16 CPU cores. Its potentials at the atoms were these, and are compared with those of the old charge's relaxed cell. Its atoms are Mg 1 to 7, Al 8 to 16 and At 17 to 56.

```
       1 -42.9748       2 -43.0082       3 -43.0069       4 -42.8908       5 -42.9750
       6 -43.0078       7 -43.0078       8 -81.5782       9 -81.4572      10 -81.4831
      11 -81.4755      12 -81.4649      13 -81.4834      14 -81.4562      15 -81.4667
      16 -81.4743      17 -93.9555      18 -94.2964      19 -94.7090      20 -94.4738
      21 -94.3214      22 -94.7276      23 -93.9666      24 -95.1784      25 -94.3246
      26 -94.4947      27 -93.9587      28 -95.2073      29 -94.4569      30 -94.5167
      31 -95.2100      32 -94.5209      33 -93.9733      34 -94.3127      35 -95.2116
      36 -94.7040      37 -93.9653      38 -94.3246      39 -94.4910      40 -94.7246
      41 -94.2940      42 -94.4771      43 -93.9565      44 -95.2143      45 -94.3105
      46 -94.7122      47 -93.9727      48 -95.2123      49 -94.6975      50 -94.5154
      51 -95.2035      52 -94.5194      53 -93.9592      54 -94.3265      55 -95.1753
      56 -94.4608
```

Here p = 0.381, and C = −0.005 V with a scatter of 0.049 V, so the correction is 0.183 − 0.3036 × (−0.619)² + 0.3036 × (0.381)² − (0.381)(−0.005) − (+1)(−0.005) = +0.118 eV. Charge 0 then relaxes by (−2502.9562 + (0.118)) − (−2503.3142 + (0.000)) = 0.48 eV.

At charge −1, with the atoms of charge 0, VASP ended with these iterations and levels, in eV.

```
       N       E                     dE             d eps       ncg     rms          rms(c)
DAV:   1    -0.249909310259E+04   -0.24991E+04   -0.31564E-04   200   0.381E-02    0.209E-02
DAV:   2    -0.249909310796E+04   -0.53693E-05   -0.65848E-05   200   0.169E-02    0.195E-02
DAV:   3    -0.249909310927E+04   -0.13160E-05   -0.14806E-05   200   0.765E-03
   1 F= -.24990931E+04 E0= -.24990931E+04  d E =-.726563E-16

  free  energy   TOTEN  =     -2499.09310927 eV
  energy  without entropy=    -2499.09310927  energy(sigma->0) =    -2499.09310927

 k-point     1 :       0.2300   -0.2300    0.4580
  band No.  band energies     occupation
    156       1.8682      2.00000
    157       1.8781      2.00000
    158       1.8926      2.00000
    159       2.0487      2.00000
    160       2.2882      2.00000
    161       4.3417      2.00000
    162       4.7545      0.00000
    163       4.8712      0.00000
    164       4.8997      0.00000
    165       4.9185      0.00000
    166       5.0541      0.00000
    167       5.0596      0.00000
```

This single point took 6 min of wall time on 16 CPU cores. Its potentials at the atoms were these, and are compared with those of the old charge's relaxed cell. Its atoms are Mg 1 to 7, Al 8 to 16 and At 17 to 56.

```
       1 -42.7806       2 -42.8297       3 -42.8268       4 -42.9222       5 -42.7784
       6 -42.8274       7 -42.8287       8 -78.9568       9 -81.6601      10 -81.6384
      11 -81.6425      12 -81.6059      13 -81.6439      14 -81.6559      15 -81.6119
      16 -81.6376      17 -94.2089      18 -94.4795      19 -94.1027      20 -94.4498
      21 -94.4369      22 -94.0859      23 -94.1995      24 -95.3702      25 -94.4239
      26 -94.4403      27 -94.1983      28 -95.3570      29 -94.4361      30 -94.4169
      31 -95.3183      32 -94.4169      33 -94.1823      34 -94.4337      35 -95.3434
      36 -94.1009      37 -94.1980      38 -94.4434      39 -94.4389      40 -94.0821
      41 -94.4747      42 -94.4519      43 -94.2091      44 -95.3478      45 -94.4291
      46 -94.1087      47 -94.1831      48 -95.3261      49 -94.1004      50 -94.4141
      51 -95.3520      52 -94.4165      53 -94.1994      54 -94.4307      55 -95.3648
      56 -94.4389
```

Here p = 0.000, and C = −0.005 V with a scatter of 0.042 V, so the correction is 0.000 − 0.3036 × (0.000)² + 0.3036 × (−1.000)² − (−1.000)(−0.005) − (−1)(0.000) = +0.299 eV. Charge −1 then relaxes by (−2499.0931 + (0.299)) − (−2499.4360 + (0.183)) = 0.46 eV.

The level is the difference of the two formation energies, 4.33 − (2.43) = 1.90 eV above the valence band. Between the two relaxed structures the atoms move by ΔQ = √(Σ m Δr²) = 6.79 amu^½ Å, and the furthest by 0.18 Å. ΔQ counts only the supercell's atoms, so the frequency takes the relaxation energies E′ before any correction, 0.358 eV at charge 0 and 0.343 eV at −1. Taking that one coordinate as harmonic, ħω = ħ√(2E′)/ΔQ is then 8.1 and 7.9 meV. The Huang–Rhys factors, the corrected energies over those, are 59.0 and 58.2. An emission band's width is √(8 ln 2) S_g ħω_g √(coth(ħω_e/2kT)/S_e), where g is the state that it ends in and e the one that it starts from.

| The carrier comes from or goes to the | Zero-phonon line (eV) | Absorption (eV) | Emission (eV) | Width at 300 K (eV) |
|---|---|---|---|---|
| conduction band | 2.17 − 1.90 = 0.27 | 0.27 + 0.48 = 0.75 ± 0.08 | 0.27 − 0.46 = −0.19 ± 0.05 (so no light) |  |
| valence band | 1.90 | 1.90 + 0.46 = 2.36 ± 0.05 | 1.90 − 0.48 = 1.42 ± 0.08 | 0.38 |

## The At-on-Al antisite (−1/−2)

Among the native defects, the two relaxed states gave these values.

| State | E_defect − E_perfect (eV) | Far atoms' constant (V) | E_corr (eV) | E_f against the pure elements, at E_F = 0 (eV) |
|---|---|---|---|---|
| At-on-Al antisite at −1 | −47.309 | −0.080 | 0.108 | 3.47 |
| At-on-Al antisite at −2 | −44.231 | −0.103 | 0.545 | 4.82 |

At charge −1, with the atoms of charge −2, VASP ended with these iterations and levels, in eV.

```
       N       E                     dE             d eps       ncg     rms          rms(c)
...
DAV:  16    -0.255029376107E+04    0.68084E-02   -0.13989E-02   872   0.494E-01    0.487E-01
DAV:  17    -0.255029513316E+04   -0.13721E-02   -0.21781E-02   768   0.218E-01    0.685E-01
DAV:  18    -0.255029515309E+04   -0.19922E-04   -0.17291E-03   768   0.769E-02    0.636E-01
DAV:  19    -0.255029504108E+04    0.11201E-03   -0.28706E-04   496   0.620E-02    0.572E-01
DAV:  20    -0.255029484762E+04    0.19346E-03   -0.11254E-03   712   0.673E-02    0.199E-01
DAV:  21    -0.255029487172E+04   -0.24101E-04   -0.27993E-04   480   0.292E-02
   1 F= -.25502949E+04 E0= -.25502949E+04  d E =-.549422E-11  mag=     1.0000

  free  energy   TOTEN  =     -2550.29487172 eV
  energy  without entropy=    -2550.29487172  energy(sigma->0) =    -2550.29487172

 spin component 1
 k-point     1 :       0.2300   -0.2300    0.4580
  band No.  band energies     occupation
    158       2.1515      1.00000
    159       2.2225      1.00000
    160       2.2786      1.00000
    161       2.4000      1.00000
    162       2.4389      1.00000
    163       2.5345      1.00000
    164       4.6533      0.00000
    165       4.8511      0.00000
    166       4.9847      0.00000
    167       5.0578      0.00000
    168       5.2146      0.00000
    169       5.3940      0.00000
 spin component 2
 k-point     1 :       0.2300   -0.2300    0.4580
  band No.  band energies     occupation
    157       2.1686      1.00000
    158       2.1876      1.00000
    159       2.2800      1.00000
    160       2.3279      1.00000
    161       2.4619      1.00000
    162       2.5820      1.00000
    163       2.7673      0.00000
    164       4.7401      0.00000
    165       4.8775      0.00000
    166       4.9903      0.00000
    167       5.0612      0.00000
    168       5.2174      0.00000
```

This single point took 3 min of wall time on 16 CPU cores. Its potentials at the atoms were these, and are compared with those of the old charge's relaxed cell. Its atoms are Mg 1 to 8, Al 9 to 15 and At 16 to 56.

```
       1 -43.0866       2 -43.1042       3 -43.0831       4 -43.1663       5 -43.0641
       6 -43.1810       7 -43.1420       8 -43.1353       9 -80.9739      10 -81.5660
      11 -81.5532      12 -81.0092      13 -81.5624      14 -81.1814      15 -81.6353
      16 -94.9778      17 -93.6867      18 -93.9196      19 -94.6519      20 -94.6383
      21 -94.5223      22 -94.6940      23 -94.0987      24 -94.7957      25 -94.5042
      26 -94.6192      27 -94.1703      28 -93.9500      29 -94.6820      30 -94.6660
      31 -95.2400      32 -94.6563      33 -94.0579      34 -93.9852      35 -95.2760
      36 -94.6045      37 -93.8350      38 -93.9333      39 -94.6538      40 -94.6805
      41 -94.3982      42 -94.6257      43 -94.1748      44 -94.0062      45 -94.3926
      46 -94.6331      47 -93.8027      48 -94.8367      49 -94.6804      50 -94.6938
      51 -95.3205      52 -94.6835      53 -94.2193      54 -93.8855      55 -95.3002
      56 -94.6884
```

Here p = 0.762, and C = 0.038 V with a scatter of 0.051 V, so the correction is 0.545 − 0.3036 × (−1.238)² + 0.3036 × (−0.238)² − (−0.238)(0.038) − (+1)(−0.103) = +0.209 eV. Charge −1 then relaxes by (−2550.2949 + (0.209)) − (−2550.4134 + (0.108)) = 0.22 eV.

At charge −2, with the atoms of charge −1, VASP ended with these iterations and levels, in eV.

```
       N       E                     dE             d eps       ncg     rms          rms(c)
DAV:   1    -0.254720424733E+04   -0.25472E+04   -0.19965E-04   224   0.295E-02    0.198E-02
DAV:   2    -0.254720425054E+04   -0.32030E-05   -0.42573E-05   200   0.129E-02    0.159E-02
DAV:   3    -0.254720425113E+04   -0.58812E-06   -0.79179E-06   200   0.598E-03
   1 F= -.25472043E+04 E0= -.25472043E+04  d E =-.554993E-20

  free  energy   TOTEN  =     -2547.20425113 eV
  energy  without entropy=    -2547.20425113  energy(sigma->0) =    -2547.20425113

 k-point     1 :       0.2300   -0.2300    0.4580
  band No.  band energies     occupation
    158       2.5194      2.00000
    159       2.5309      2.00000
    160       2.6167      2.00000
    161       2.8101      2.00000
    162       3.1722      2.00000
    163       3.4460      2.00000
    164       4.7815      0.00000
    165       4.9395      0.00000
    166       4.9829      0.00000
    167       5.1234      0.00000
    168       5.2791      0.00000
    169       5.3107      0.00000
```

This single point took 7 min of wall time on 16 CPU cores. Its potentials at the atoms were these, and are compared with those of the old charge's relaxed cell. Its atoms are Mg 1 to 8, Al 9 to 15 and At 16 to 56.

```
       1 -43.2859       2 -43.3014       3 -43.3007       4 -43.3441       5 -43.2624
       6 -43.3512       7 -43.3177       8 -43.3463       9 -80.9071      10 -81.5979
      11 -81.6094      12 -80.8470      13 -81.5510      14 -81.1751      15 -81.5885
      16 -93.6410      17 -93.6084      18 -93.8833      19 -94.8721      20 -94.8632
      21 -94.5098      22 -94.7616      23 -93.9983      24 -94.8087      25 -94.4074
      26 -94.8005      27 -93.1361      28 -93.7545      29 -94.8810      30 -94.9032
      31 -95.3754      32 -94.8272      33 -94.0201      34 -94.0382      35 -95.3645
      36 -94.7940      37 -93.4904      38 -93.8305      39 -94.8711      40 -94.8686
      41 -94.4804      42 -94.8361      43 -93.9706      44 -93.6788      45 -94.5066
      46 -94.7905      47 -93.7961      48 -94.7912      49 -94.8945      50 -94.8897
      51 -95.3736      52 -94.8047      53 -93.9891      54 -93.1352      55 -95.3170
      56 -94.7767
```

Here p = 0.381, and C = −0.030 V with a scatter of 0.046 V, so the correction is 0.108 − 0.3036 × (−0.619)² + 0.3036 × (−1.619)² − (−1.619)(−0.030) − (−1)(−0.080) = +0.658 eV. Charge −2 then relaxes by (−2547.2042 + (0.658)) − (−2547.3362 + (0.545)) = 0.25 eV.

The level is the difference of the two formation energies, 4.82 − (3.47) = 1.35 eV above the valence band. Between the two relaxed structures the atoms move by ΔQ = √(Σ m Δr²) = 9.90 amu^½ Å, and the furthest by 0.37 Å. ΔQ counts only the supercell's atoms, so the frequency takes the relaxation energies E′ before any correction, 0.119 eV at charge −1 and 0.132 eV at −2. Taking that one coordinate as harmonic, ħω = ħ√(2E′)/ΔQ is then 3.2 and 3.4 meV. The Huang–Rhys factors, the corrected energies over those, are 69.2 and 73.0. An emission band's width is √(8 ln 2) S_g ħω_g √(coth(ħω_e/2kT)/S_e), where g is the state that it ends in and e the one that it starts from.

| The carrier comes from or goes to the | Zero-phonon line (eV) | Absorption (eV) | Emission (eV) | Width at 300 K (eV) |
|---|---|---|---|---|
| conduction band | 2.17 − 1.35 = 0.82 | 0.82 + 0.22 = 1.04 ± 0.07 | 0.82 − 0.25 = 0.58 ± 0.12 | 0.28 |
| valence band | 1.35 | 1.35 + 0.25 = 1.60 ± 0.12 | 1.35 − 0.22 = 1.13 ± 0.07 | 0.24 |

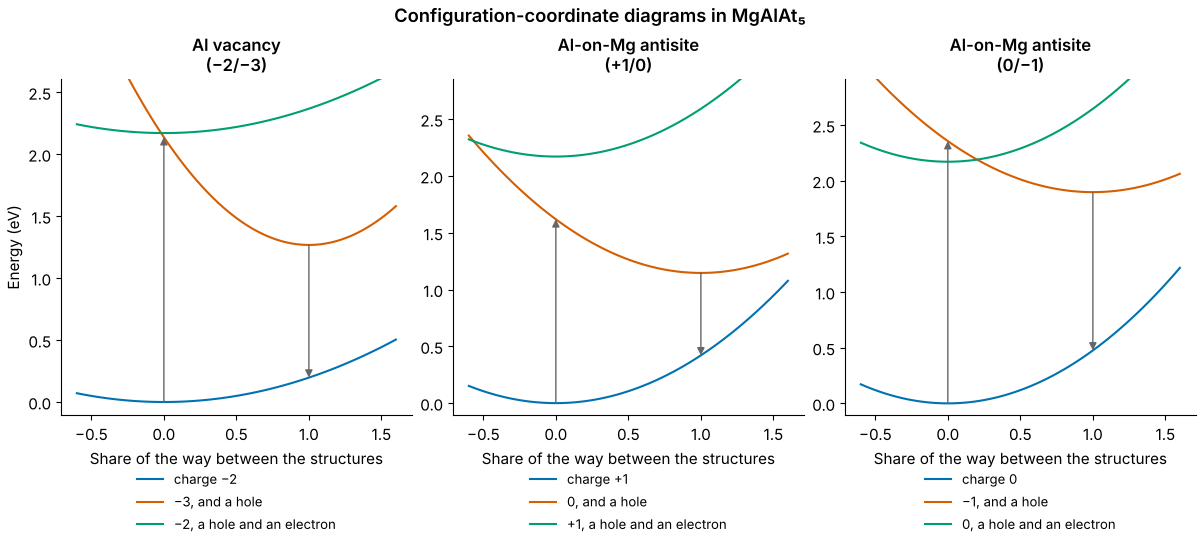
For three transitions that have a band shape, each charge state's energy along the straight line between the two relaxed structures, drawn as a parabola through its two calculated points. The arrow up is absorption of an electron from the valence band into the defect, and any arrow down is emission as a hole is caught. The green curve is the blue one raised by the gap.

## Limits

Only two points fix each parabola, so a large change of structure is described roughly. No transition's strength was calculated, nor the rate at which it would pass without light, so these are where bands would lie and not how bright they would be. An absorption above the gap would be hidden by the crystal's own. The error bars leave out the cell's size and the functional.
